# The orderings of Y12ZnSn4 on framework F1

Y12ZnSn4 is treated as an alloy, with no charges. This lists ways in which its elements can be arranged on one framework, each relaxed, atoms and cell together. These energies come from a learned interatomic potential, not from DFT, and are for static structures at zero pressure.

Framework F1 was taken from state S1. In its cell of 34 atoms, Zn and Sn share sites, which gives 45 arrangements. With the shared sites taken as alike it has space group C2/m, and 8 symmetry operations map the cell on itself. Symmetry leaves 13 distinct ones, and all were relaxed.

The mean cell, in Å and degrees: a 9.186, b 9.187, c 13.853, α 92.9, β 71.6, γ 63.4
Its other atoms, in fractional coordinates:
Y 0.484 0.172 0.074
Y 0.901 0.942 0.427
Y 0.375 0.548 0.812
Y 0.624 0.952 0.687
Y 0.081 0.196 0.115
Y 0.736 0.188 0.812
Y 0.098 0.558 0.074
Y 0.516 0.328 0.426
Y 0.807 0.007 0.199
Y 0.265 0.311 0.688
Y 0.919 0.304 0.385
Y 0.193 0.493 0.300
Y 0.484 0.673 0.573
Y 0.901 0.443 0.927
Y 0.377 0.047 0.312
Y 0.624 0.453 0.189
Y 0.081 0.696 0.615
Y 0.736 0.688 0.312
Y 0.099 0.057 0.573
Y 0.516 0.828 0.927
Y 0.807 0.507 0.700
Y 0.264 0.813 0.189
Y 0.919 0.805 0.885
Y 0.192 0.993 0.800
The shared sites:
1 0.848 0.652 0.500
2 0.677 0.281 0.604
3 0.323 0.218 0.896
4 0.500 0.000 0.500
5 0.152 0.348 0.500
6 0.848 0.153 0.000
7 0.677 0.782 0.105
8 0.323 0.718 0.396
9 0.500 0.500 0.000
10 0.152 0.848 0.000

Each line gives the elements on the shared sites in that order, the space group before relaxing if it isn't P1, the number of arrangements that symmetry makes the same as this one, the relaxed volume in Å³/atom, and the energy in meV per atom above the lowest state of Y12ZnSn4 that the search found. 

Sn Sn Sn Sn Sn Sn Zn Zn Sn Sn, C2/m, ×2, 28.53, +37.5
Sn Sn Sn Zn Sn Sn Sn Sn Zn Sn, C2/m, ×1, 28.37, 0.0
Sn Sn Sn Zn Sn Zn Sn Sn Sn Sn, C2, ×4, 28.36, +5.3
Zn Sn Sn Sn Sn Sn Sn Sn Sn Zn, C2/c, ×2, 28.34, +10.0
Zn Sn Sn Sn Sn Zn Sn Sn Sn Sn, C2, ×2, 28.34, +11.2
Sn Sn Zn Sn Sn Sn Sn Sn Zn Sn, Cm, ×4, 28.46, +18.1
Sn Sn Sn Sn Zn Sn Sn Zn Sn Sn, ×8, 28.43, +23.7
Sn Sn Zn Sn Sn Sn Sn Zn Sn Sn, Cm, ×2, 28.53, +36.7
Sn Sn Sn Sn Sn Zn Sn Zn Sn Sn, ×8, 28.43, +24.1
Zn Sn Sn Sn Zn Sn Sn Sn Sn Sn, C2/m, ×2, 28.34, +11.5
Sn Zn Sn Sn Sn Sn Sn Sn Zn Sn, Cm, ×4, 28.44, +19.1
Sn Sn Zn Sn Sn Sn Zn Sn Sn Sn, C2/m, ×2, 28.53, +37.2
Zn Sn Sn Zn Sn Sn Sn Sn Sn Sn, C2, ×4, 28.32, +5.4

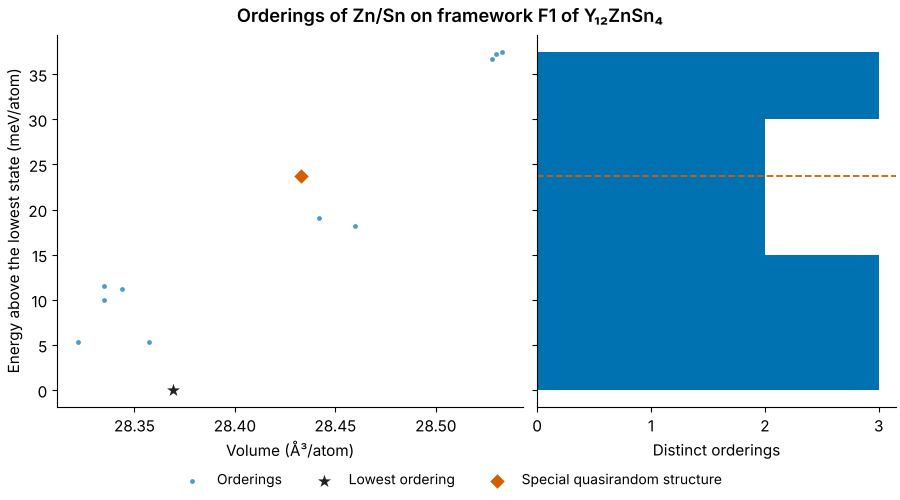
The 13 distinct orderings of Zn/Sn in the 34-atom cell of framework F1 lie from 0.0 to +37.5 meV/atom once relaxed. The special quasirandom structure lies at +23.7. The mean over all arrangements is +19.2.
